# Raman spectra of a single crystal: Na15TaVSbO15, polymorph F1

The nominal charges in Na15TaVSbO15 are Na +1, Ta +5, V +5, Sb +5 and O -2.

The state of this polymorph that was run is F1-1.

The modes are from r²SCAN+rVV10, and the response to a field from r²SCAN, in our DFT code.

A single crystal shows a mode's Raman tensor entry by entry. With the laser polarised along i and the analyser along j, a line's area goes as the square of the entry ij, summed over a degenerate mode's partners, times (ν₀ − ν)⁴ (n + 1)/ν, as in a powder. So turning the crystal sorts the lines by symmetry. The tensors are those calculated for the Raman spectrum, in the Cartesian axes of the relaxed cell, and are printed in its log.

The largest area is that of the mode at 825 cm⁻¹ (A′) in the geometry yy, where the squared entry is 9.0791 Å⁴/amu. With that as 100, at 532 nm and 300 K, the areas are:

| cm⁻¹ | Symmetry | xx | yy | zz | yz | xz | xy |
| --- | --- | --- | --- | --- | --- | --- | --- |
| 76.5 | A′ | 7.9 | 0.0 | 1.4 | 0.0 | 2.3 | 0.0 |
| 84.2 | A″ | 0.0 | 0.0 | 0.0 | 11.2 | 0.0 | 14.5 |
| 94.7 | A′ | 0.4 | 0.8 | 1.0 | 0.0 | 0.0 | 0.0 |
| 96.4 | A″ | 0.0 | 0.0 | 0.0 | 0.1 | 0.0 | 0.1 |
| 103.7 | A′ | 1.3 | 0.7 | 8.8 | 0.0 | 0.0 | 0.0 |
| 109.9 | A″ | 0.0 | 0.0 | 0.0 | 0.3 | 0.0 | 7.7 |
| 123.5 | A″ | 0.0 | 0.0 | 0.0 | 3.5 | 0.0 | 0.4 |
| 125.8 | A′ | 1.0 | 4.2 | 0.3 | 0.0 | 0.5 | 0.0 |
| 129.2 | A″ | 0.0 | 0.0 | 0.0 | 0.0 | 0.0 | 0.3 |
| 133.9 | A″ | 0.0 | 0.0 | 0.0 | 1.6 | 0.0 | 9.3 |
| 135.7 | A′ | 7.1 | 0.8 | 0.9 | 0.0 | 0.3 | 0.0 |
| 149.6 | A′ | 0.7 | 4.4 | 0.4 | 0.0 | 1.4 | 0.0 |
| 154.1 | A′ | 21.4 | 6.4 | 1.4 | 0.0 | 0.5 | 0.0 |
| 157.8 | A″ | 0.0 | 0.0 | 0.0 | 0.0 | 0.0 | 0.1 |
| 158.9 | A″ | 0.0 | 0.0 | 0.0 | 0.0 | 0.0 | 2.1 |
| 160.2 | A′ | 10.8 | 10.3 | 4.4 | 0.0 | 0.0 | 0.0 |
| 165.8 | A″ | 0.0 | 0.0 | 0.0 | 0.2 | 0.0 | 1.3 |
| 171.5 | A′ | 0.0 | 0.1 | 7.6 | 0.0 | 0.5 | 0.0 |
| 174.1 | A′ | 2.2 | 1.2 | 7.6 | 0.0 | 0.0 | 0.0 |
| 174.4 | A″ | 0.0 | 0.0 | 0.0 | 6.8 | 0.0 | 6.4 |
| 181.3 | A′ | 4.7 | 1.8 | 0.9 | 0.0 | 0.1 | 0.0 |
| 181.4 | A″ | 0.0 | 0.0 | 0.0 | 0.1 | 0.0 | 0.0 |
| 182.6 | A′ | 2.5 | 0.7 | 2.1 | 0.0 | 0.3 | 0.0 |
| 186.2 | A″ | 0.0 | 0.0 | 0.0 | 0.2 | 0.0 | 0.0 |
| 189.5 | A′ | 6.6 | 16.8 | 7.9 | 0.0 | 0.0 | 0.0 |
| 190.5 | A″ | 0.0 | 0.0 | 0.0 | 0.1 | 0.0 | 0.3 |
| 197.2 | A″ | 0.0 | 0.0 | 0.0 | 2.2 | 0.0 | 0.6 |
| 201.2 | A′ | 1.6 | 0.0 | 7.6 | 0.0 | 0.1 | 0.0 |
| 205.8 | A′ | 4.4 | 0.0 | 0.0 | 0.0 | 0.0 | 0.0 |
| 207.6 | A″ | 0.0 | 0.0 | 0.0 | 0.6 | 0.0 | 0.3 |
| 211.5 | A″ | 0.0 | 0.0 | 0.0 | 0.1 | 0.0 | 0.3 |
| 212.6 | A′ | 4.9 | 3.5 | 10.4 | 0.0 | 1.1 | 0.0 |
| 218.4 | A′ | 0.2 | 0.1 | 3.0 | 0.0 | 1.2 | 0.0 |
| 220.3 | A″ | 0.0 | 0.0 | 0.0 | 0.1 | 0.0 | 0.1 |
| 222.5 | A′ | 7.2 | 1.8 | 1.7 | 0.0 | 0.2 | 0.0 |
| 227.3 | A″ | 0.0 | 0.0 | 0.0 | 0.0 | 0.0 | 3.4 |
| 230.2 | A′ | 5.1 | 3.7 | 2.1 | 0.0 | 0.1 | 0.0 |
| 237.4 | A′ | 6.2 | 2.6 | 3.9 | 0.0 | 0.0 | 0.0 |
| 240.8 | A″ | 0.0 | 0.0 | 0.0 | 0.1 | 0.0 | 0.0 |
| 243.5 | A″ | 0.0 | 0.0 | 0.0 | 0.6 | 0.0 | 3.0 |
| 243.5 | A′ | 7.5 | 0.9 | 5.3 | 0.0 | 0.0 | 0.0 |
| 247.9 | A′ | 4.1 | 2.7 | 5.2 | 0.0 | 0.0 | 0.0 |
| 252.5 | A″ | 0.0 | 0.0 | 0.0 | 0.2 | 0.0 | 0.0 |
| 254.3 | A″ | 0.0 | 0.0 | 0.0 | 0.1 | 0.0 | 0.0 |
| 258.1 | A′ | 5.6 | 15.9 | 7.1 | 0.0 | 0.0 | 0.0 |
| 262.9 | A″ | 0.0 | 0.0 | 0.0 | 0.0 | 0.0 | 0.7 |
| 268.6 | A″ | 0.0 | 0.0 | 0.0 | 0.4 | 0.0 | 0.0 |
| 269.5 | A′ | 31.0 | 10.9 | 9.2 | 0.0 | 0.0 | 0.0 |
| 271.2 | A″ | 0.0 | 0.0 | 0.0 | 0.2 | 0.0 | 0.5 |
| 271.3 | A′ | 1.0 | 5.1 | 0.2 | 0.0 | 1.0 | 0.0 |
| 279.4 | A′ | 9.6 | 10.0 | 6.0 | 0.0 | 0.0 | 0.0 |
| 282.6 | A′ | 17.5 | 24.7 | 18.1 | 0.0 | 0.8 | 0.0 |
| 286.9 | A″ | 0.0 | 0.0 | 0.0 | 0.1 | 0.0 | 5.1 |
| 289.3 | A′ | 3.2 | 2.4 | 0.6 | 0.0 | 0.1 | 0.0 |
| 297.0 | A″ | 0.0 | 0.0 | 0.0 | 0.1 | 0.0 | 3.1 |
| 298.7 | A′ | 1.3 | 10.0 | 13.4 | 0.0 | 0.0 | 0.0 |
| 309.2 | A′ | 2.4 | 3.4 | 2.7 | 0.0 | 0.1 | 0.0 |
| 313.6 | A″ | 0.0 | 0.0 | 0.0 | 0.0 | 0.0 | 0.9 |
| 321.4 | A′ | 0.3 | 0.7 | 0.8 | 0.0 | 0.3 | 0.0 |
| 330.3 | A″ | 0.0 | 0.0 | 0.0 | 3.2 | 0.0 | 1.1 |
| 335.0 | A″ | 0.0 | 0.0 | 0.0 | 28.6 | 0.0 | 0.8 |
| 335.6 | A′ | 0.9 | 0.7 | 9.2 | 0.0 | 0.0 | 0.0 |
| 343.1 | A″ | 0.0 | 0.0 | 0.0 | 4.1 | 0.0 | 0.5 |
| 350.6 | A′ | 45.7 | 0.5 | 7.0 | 0.0 | 0.0 | 0.0 |
| 356.1 | A″ | 0.0 | 0.0 | 0.0 | 4.2 | 0.0 | 0.1 |
| 369.3 | A″ | 0.0 | 0.0 | 0.0 | 5.8 | 0.0 | 0.6 |
| 377.2 | A′ | 10.5 | 1.9 | 1.0 | 0.0 | 1.1 | 0.0 |
| 380.7 | A′ | 0.2 | 0.6 | 0.9 | 0.0 | 2.4 | 0.0 |
| 386.0 | A″ | 0.0 | 0.0 | 0.0 | 7.3 | 0.0 | 1.4 |
| 392.8 | A′ | 15.0 | 7.7 | 2.5 | 0.0 | 2.3 | 0.0 |
| 396.5 | A″ | 0.0 | 0.0 | 0.0 | 0.1 | 0.0 | 0.0 |
| 405.3 | A′ | 14.5 | 2.1 | 0.2 | 0.0 | 2.6 | 0.0 |
| 407.9 | A″ | 0.0 | 0.0 | 0.0 | 1.6 | 0.0 | 0.5 |
| 410.5 | A′ | 0.9 | 0.1 | 0.0 | 0.0 | 0.7 | 0.0 |
| 416.0 | A′ | 0.1 | 0.5 | 2.3 | 0.0 | 0.4 | 0.0 |
| 433.3 | A″ | 0.0 | 0.0 | 0.0 | 0.1 | 0.0 | 0.0 |
| 446.2 | A′ | 5.3 | 8.6 | 0.6 | 0.0 | 0.0 | 0.0 |
| 449.6 | A′ | 0.3 | 1.4 | 1.0 | 0.0 | 0.0 | 0.0 |
| 449.7 | A″ | 0.0 | 0.0 | 0.0 | 0.4 | 0.0 | 5.1 |
| 454.9 | A′ | 0.0 | 3.5 | 0.2 | 0.0 | 0.7 | 0.0 |
| 462.5 | A″ | 0.0 | 0.0 | 0.0 | 0.2 | 0.0 | 0.1 |
| 488.0 | A′ | 2.4 | 0.1 | 0.9 | 0.0 | 2.4 | 0.0 |
| 489.8 | A′ | 0.3 | 1.8 | 0.8 | 0.0 | 0.0 | 0.0 |
| 510.5 | A′ | 4.1 | 0.0 | 6.1 | 0.0 | 3.9 | 0.0 |
| 512.0 | A″ | 0.0 | 0.0 | 0.0 | 0.2 | 0.0 | 0.3 |
| 535.1 | A′ | 23.2 | 0.2 | 0.5 | 0.0 | 2.4 | 0.0 |
| 538.9 | A″ | 0.0 | 0.0 | 0.0 | 0.1 | 0.0 | 0.2 |
| 565.0 | A″ | 0.0 | 0.0 | 0.0 | 0.1 | 0.0 | 3.3 |
| 578.7 | A′ | 9.1 | 1.8 | 0.1 | 0.0 | 0.5 | 0.0 |
| 609.9 | A′ | 6.0 | 8.8 | 16.4 | 0.0 | 0.4 | 0.0 |
| 659.1 | A′ | 2.6 | 8.3 | 0.1 | 0.0 | 0.4 | 0.0 |
| 774.3 | A′ | 14.2 | 11.3 | 15.8 | 0.0 | 1.9 | 0.0 |
| 792.9 | A′ | 13.5 | 20.1 | 16.4 | 0.0 | 2.6 | 0.0 |
| 819.9 | A″ | 0.0 | 0.0 | 0.0 | 1.1 | 0.0 | 10.6 |
| 825.4 | A′ | 53.1 | 100.0 | 8.0 | 0.0 | 0.1 | 0.0 |
| 851.3 | A′ | 41.8 | 13.1 | 63.9 | 0.0 | 6.1 | 0.0 |

The polar modes' values are for transverse waves, and a geometry that makes a longitudinal or an oblique wave would shift them.

The Raman tensors are static ones, which hold for a laser well below the crystal's electronic transitions. On its k-mesh, r²SCAN+rVV10 gives a gap of 2.47 eV and a smallest direct gap of 2.53 eV. The r²SCAN run for the field gives a gap of 2.54 eV on its own mesh. HSE06 gives 3.64 eV, on the mesh of its run in a field. The laser's 2.33 eV is 0.14 eV below the smallest calculated gap, where the approach to resonance can already strengthen some lines more than others.

These gaps are only a guide to where absorption starts, since semilocal functionals tend to make gaps too small, a k-mesh can miss the band edges, and excitons are left out. The modes' frequencies and symmetries don't depend on the laser, but the strengths are those of scattering far from resonance, and a spectrum measured with this laser may have different ones.

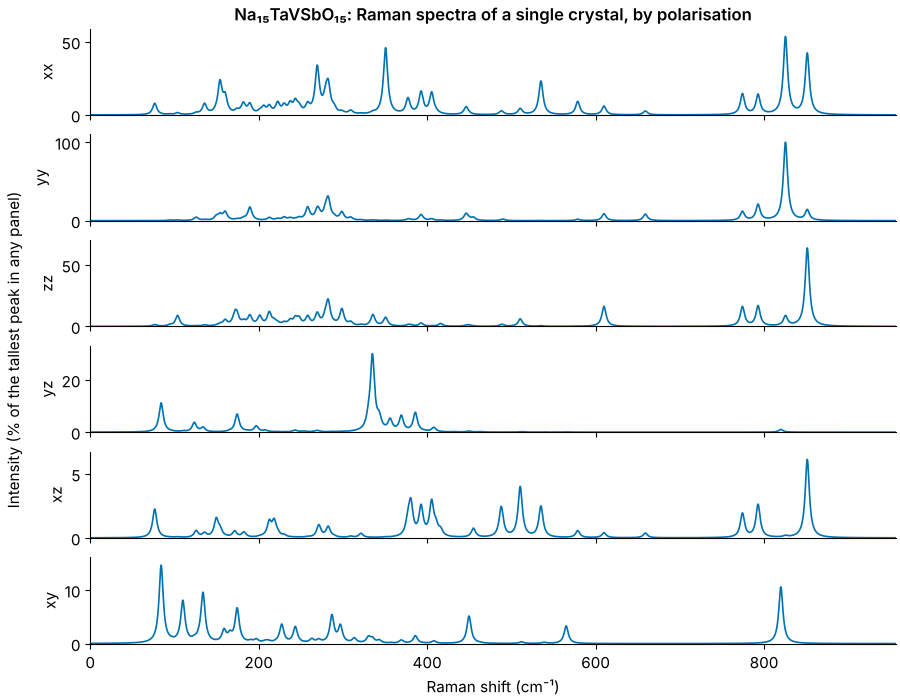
The Raman spectra of a single crystal of polymorph F1 of Na15TaVSbO15 at 532 nm and 300 K, with resonance left out. Each panel's two letters are the Cartesian axes along which the incoming and the scattered light are polarised, and each has its own scale. Lines are drawn 6 cm⁻¹ wide.
